# Thermoelectric transport: CsAl3HgH12, polymorph F2

The bands are VASP's, in r²SCAN, with a Hubbard U where the polymorph has one.

The nominal charges in CsAl3HgH12 are Cs +1, Al +3, Hg +2 and H -1.

## Thermoelectric transport in CsAl3HgH12 (F2)

The values are those of one ordering, F2-1, which stands for 97% of the polymorph at 300 K. The other orderings are left out, and so is the scattering by disorder. The bands, and any rates of scattering, are those of the calculation of the carriers.

### From the bands alone

The Seebeck coefficient S is the mean entropy that a carrier takes with it, over its charge. It depends on how the time between collisions changes with energy, and not on its size, so with few carriers, all of one kind, the bands nearly settle it. Rigid bands are filled to each doping. Two simple models show how much it hangs on the scattering: one time for all carriers, and a rate in proportion to the density of states, as sound waves give. σ/τ is the conductivity for each second of that one time. A mean S is tr(σS)/tr σ, in which each direction counts by its conductivity, so off-diagonal terms can put it outside the three entries shown. The second model's rate can turn the sign of S, which is that model's doing and no prediction. Where heat excites about as many carriers as the doping gives, electrons and holes cancel in S, which then hangs on the gap and on the ratio of their times.

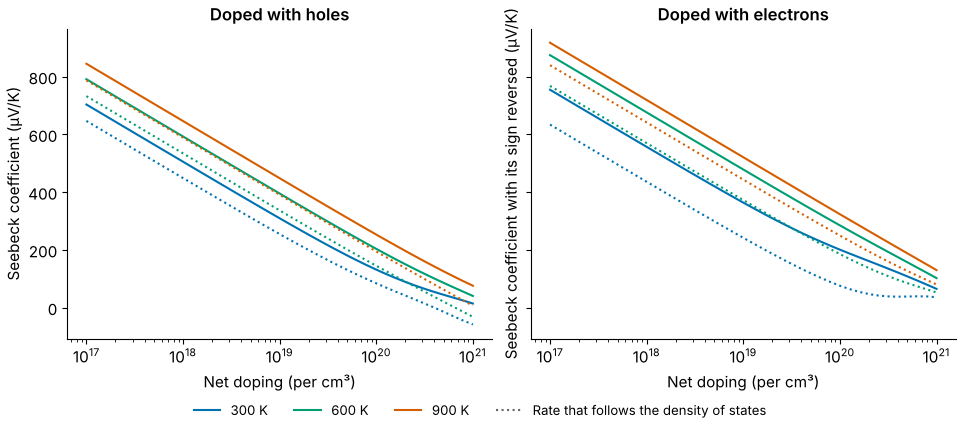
The Seebeck coefficient of CsAl3HgH12 (F2) from its bands alone, for grains side by side. Solid lines give every carrier the same time between collisions, and dotted ones a rate of scattering in proportion to the density of states.

With holes, BoltzTraP2's sums give the following, with S in μV/K:

| T (K) | Net doping per cm³ | Fermi level into the band (eV) | S xx | S yy | S zz | Mean S | Mean S in the second model | σ/τ (S/(m s)) |
| --- | --- | --- | --- | --- | --- | --- | --- | --- |
| 300 | 10¹⁷ | −0.148 | +703 | +703 | +705 | +704 | +647 | 2.39×10¹⁵ |
| 300 | 3×10¹⁷ | −0.119 | +608 | +608 | +610 | +609 | +552 | 7.17×10¹⁵ |
| 300 | 10¹⁸ | −0.088 | +504 | +504 | +507 | +505 | +449 | 2.39×10¹⁶ |
| 300 | 3×10¹⁸ | −0.059 | +410 | +410 | +413 | +411 | +355 | 7.16×10¹⁶ |
| 300 | 10¹⁹ | −0.026 | +309 | +308 | +311 | +310 | +255 | 2.37×10¹⁷ |
| 300 | 3×10¹⁹ | +0.008 | +219 | +219 | +221 | +220 | +168 | 7.01×10¹⁷ |
| 300 | 10²⁰ | +0.057 | +132 | +129 | +133 | +132 | +84 | 2.22×10¹⁸ |
| 300 | 3×10²⁰ | +0.125 | +74 | +60 | +70 | +68 | +17 | 5.58×10¹⁸ |
| 300 | 10²¹ | +0.220 | +39 | −9 | +11 | +14 | −58 | 9.81×10¹⁸ |
| 600 | 10¹⁷ | −0.360 | +799 | +783 | +793 | +791 | +733 | 1.77×10¹⁵ |
| 600 | 3×10¹⁷ | −0.303 | +704 | +689 | +699 | +697 | +638 | 5.30×10¹⁵ |
| 600 | 10¹⁸ | −0.241 | +601 | +585 | +595 | +593 | +534 | 1.76×10¹⁶ |
| 600 | 3×10¹⁸ | −0.184 | +506 | +490 | +500 | +498 | +440 | 5.28×10¹⁶ |
| 600 | 10¹⁹ | −0.120 | +403 | +387 | +397 | +395 | +337 | 1.75×10¹⁷ |
| 600 | 3×10¹⁹ | −0.061 | +310 | +294 | +304 | +302 | +244 | 5.15×10¹⁷ |
| 600 | 10²⁰ | +0.010 | +213 | +194 | +205 | +204 | +145 | 1.60×10¹⁸ |
| 600 | 3×10²⁰ | +0.087 | +134 | +108 | +122 | +121 | +59 | 3.99×10¹⁸ |
| 600 | 10²¹ | +0.191 | +60 | +21 | +40 | +40 | −32 | 7.61×10¹⁸ |
| 900 | 10¹⁷ | −0.609 | +855 | +834 | +846 | +845 | +787 | 1.14×10¹⁵ |
| 900 | 3×10¹⁷ | −0.523 | +761 | +740 | +752 | +750 | +693 | 3.41×10¹⁵ |
| 900 | 10¹⁸ | −0.430 | +657 | +636 | +648 | +646 | +589 | 1.13×10¹⁶ |
| 900 | 3×10¹⁸ | −0.345 | +562 | +541 | +554 | +552 | +494 | 3.40×10¹⁶ |
| 900 | 10¹⁹ | −0.251 | +459 | +438 | +450 | +448 | +391 | 1.13×10¹⁷ |
| 900 | 3×10¹⁹ | −0.164 | +365 | +344 | +356 | +354 | +297 | 3.33×10¹⁷ |
| 900 | 10²⁰ | −0.066 | +264 | +242 | +255 | +253 | +195 | 1.05×10¹⁸ |
| 900 | 3×10²⁰ | +0.031 | +176 | +152 | +166 | +164 | +103 | 2.72×10¹⁸ |
| 900 | 10²¹ | +0.155 | +87 | +64 | +77 | +76 | +6 | 5.89×10¹⁸ |

With four different tenths of the k-points left out of the fit, the mean S at 300 K and 10¹⁹ holes per cm³ is +309.1, +309.3, +309.8 and +309.2.

With electrons, BoltzTraP2's sums give the following, with S in μV/K:

| T (K) | Net doping per cm³ | Fermi level into the band (eV) | S xx | S yy | S zz | Mean S | Mean S in the second model | σ/τ (S/(m s)) |
| --- | --- | --- | --- | --- | --- | --- | --- | --- |
| 300 | 10¹⁷ | −0.151 | −746 | −791 | −771 | −755 | −634 | 3.11×10¹⁵ |
| 300 | 3×10¹⁷ | −0.123 | −651 | −696 | −676 | −660 | −539 | 9.32×10¹⁵ |
| 300 | 10¹⁸ | −0.091 | −548 | −593 | −573 | −557 | −436 | 3.10×10¹⁶ |
| 300 | 3×10¹⁸ | −0.063 | −455 | −499 | −479 | −463 | −342 | 9.28×10¹⁶ |
| 300 | 10¹⁹ | −0.030 | −355 | −398 | −379 | −364 | −242 | 3.06×10¹⁷ |
| 300 | 3×10¹⁹ | +0.001 | −271 | −310 | −292 | −279 | −155 | 8.94×10¹⁷ |
| 300 | 10²⁰ | +0.041 | −195 | −220 | −207 | −201 | −76 | 2.77×10¹⁸ |
| 300 | 3×10²⁰ | +0.083 | −137 | −141 | −139 | −138 | −39 | 7.33×10¹⁸ |
| 300 | 10²¹ | +0.149 | −74 | −54 | −63 | −65 | −36 | 1.91×10¹⁹ |
| 600 | 10¹⁷ | −0.388 | −878 | −877 | −874 | −875 | −768 | 2.11×10¹⁵ |
| 600 | 3×10¹⁷ | −0.331 | −783 | −783 | −779 | −780 | −674 | 6.32×10¹⁵ |
| 600 | 10¹⁸ | −0.269 | −679 | −679 | −676 | −676 | −570 | 2.11×10¹⁶ |
| 600 | 3×10¹⁸ | −0.212 | −585 | −584 | −581 | −582 | −475 | 6.31×10¹⁶ |
| 600 | 10¹⁹ | −0.150 | −481 | −481 | −478 | −478 | −373 | 2.10×10¹⁷ |
| 600 | 3×10¹⁹ | −0.092 | −388 | −387 | −384 | −385 | −281 | 6.23×10¹⁷ |
| 600 | 10²⁰ | −0.026 | −289 | −285 | −283 | −285 | −185 | 2.01×10¹⁸ |
| 600 | 3×10²⁰ | +0.040 | −203 | −193 | −194 | −197 | −112 | 5.61×10¹⁸ |
| 600 | 10²¹ | +0.129 | −113 | −94 | −97 | −102 | −53 | 1.52×10¹⁹ |
| 900 | 10¹⁷ | −0.652 | −923 | −915 | −914 | −918 | −840 | 1.54×10¹⁵ |
| 900 | 3×10¹⁷ | −0.567 | −828 | −821 | −820 | −823 | −745 | 4.63×10¹⁵ |
| 900 | 10¹⁸ | −0.473 | −725 | −717 | −716 | −719 | −641 | 1.54×10¹⁶ |
| 900 | 3×10¹⁸ | −0.388 | −630 | −622 | −621 | −625 | −547 | 4.63×10¹⁶ |
| 900 | 10¹⁹ | −0.295 | −526 | −518 | −518 | −521 | −444 | 1.54×10¹⁷ |
| 900 | 3×10¹⁹ | −0.209 | −432 | −424 | −423 | −427 | −350 | 4.59×10¹⁷ |
| 900 | 10²⁰ | −0.113 | −329 | −321 | −320 | −324 | −249 | 1.50×10¹⁸ |
| 900 | 3×10²⁰ | −0.021 | −237 | −227 | −227 | −231 | −163 | 4.26×10¹⁸ |
| 900 | 10²¹ | +0.095 | −137 | −126 | −125 | −130 | −80 | 1.20×10¹⁹ |

With four different tenths of the k-points left out of the fit, the mean S at 300 K and 10¹⁹ electrons per cm³ is −364.3, −363.3, −363.7 and −362.0.

### Limits

The error bar on a Seebeck coefficient from the bands alone is its largest change when a tenth of the k-points is left out of the fit. That covers the sampling alone, and not the functional or the model. Spin–orbit coupling is left out of F2-1, though heavy elements make up much of a band edge in the run that relaxed the cell, so that side's mass is uncertain. No power factor is given. It would need the static permittivity and the elastic constants of this cell from DFT. The bands are taken as rigid, and as they are at 0 K. Whether the crystal can be doped so far, or survives these temperatures, isn't decided here.
